# The statistical mechanics of SrNb5Pt3

SrNb5Pt3 is treated as an alloy, with no charges. This works out the orderings within each of its polymorphs, which polymorph is lowest at each temperature, and whether it would split into other compounds. These energies come from a learned interatomic potential, not from DFT, and are for static structures at zero pressure. Heights are in meV per atom above the lowest state that the search found. A structure is given by its space group, its conventional cell in Å and degrees, and one atom of each site, with its Wyckoff position and fractional coordinates. Wave vectors and meshes refer to the primitive cell that was calculated, which isn't always the one printed. An atom's neighbours are those within 1.2 times the distance of its nearest, with each distance scaled by the two atoms' covalent radii, and any within the sum of those radii.

## Exchanges

The energy in eV to exchange two atoms and relax, from the cheapest to the dearest exchange tried:
In S2, in a cell of 36 atoms: Sr with Nb, 2.90 to 5.06; Sr with Pt, 1.93 to 6.02; Nb with Pt, 0.46 to 1.98.
In S3, in a cell of 36 atoms: Sr with Nb, 2.69 to 4.50; Sr with Pt, 0.90 to 4.33; Nb with Pt, 0.06 to 3.95.
In S16, in a cell of 36 atoms: Sr with Nb, 3.71 to 6.69; Sr with Pt, 0.01 to 5.39; Nb with Pt, 0.28 to 1.84.
In S99, in a cell of 36 atoms: Sr with Nb, 3.58 to 6.35; Sr with Pt, 0.01 to 5.40; Nb with Pt, 0.17 to 3.03.
In S111, in a cell of 36 atoms: Sr with Nb, 2.28 to 5.16; Sr with Pt, 1.60 to 6.38; Nb with Pt, 0.00 to 1.97.

## Framework F1

Framework F1 was taken from state S2. In its cell of 36 atoms, Nb and Pt share sites, which gives 225792840 arrangements. With the shared sites taken as alike it has space group Cmcm, and 8 symmetry operations map the cell on itself. 1848 distinct ones were relaxed. A lattice cluster expansion proposed most of them, by importance sampling, but every energy is the potential's own. In 62 the atoms left the framework as they relaxed.

At 300 K, kT = 0.02585 eV. For F1, the 10 largest terms g exp(−ΔE/kT), with ΔE in eV for the cell of 36 atoms above its lowest ordering, and g the number of arrangements that an ordering stands for:
8 × exp(−0.0000/0.02585) = 8
4 × exp(−0.1129/0.02585) = 0.05069
4 × exp(−0.1137/0.02585) = 0.04929
4 × exp(−0.2459/0.02585) = 0.0002961
3.901 × exp(−0.2566/0.02585) = 0.0001904
8 × exp(−0.3325/0.02585) = 2.077e-05
8 × exp(−0.3796/0.02585) = 3.355e-06
8 × exp(−0.4093/0.02585) = 1.065e-06
8 × exp(−0.4109/0.02585) = 9.991e-07
8 × exp(−0.4140/0.02585) = 8.876e-07
The other 1838 orderings add 6.65e-06.
Z = 8.1, so F = −kT ln Z = -0.0541 eV for the cell, or -1.50 meV/atom. The mean ΔE is 0.0014 eV, so S = ln Z + ⟨ΔE⟩/kT = 2.092 + 0.055 = 2.147 k for the cell, against ln 225792840 = 19.235 k for a random arrangement.

At 900 K, kT = 0.07756 eV. For F1, the 10 largest terms g exp(−ΔE/kT), with ΔE in eV for the cell of 36 atoms above its lowest ordering, and g the number of arrangements that an ordering stands for:
8 × exp(−0.0000/0.07756) = 8
4 × exp(−0.1129/0.07756) = 0.9325
4 × exp(−0.1137/0.07756) = 0.9239
4 × exp(−0.2459/0.07756) = 0.168
3.901 × exp(−0.2566/0.07756) = 0.1426
8 × exp(−0.3325/0.07756) = 0.1099
8 × exp(−0.3796/0.07756) = 0.05988
8 × exp(−0.4093/0.07756) = 0.04085
8 × exp(−0.4109/0.07756) = 0.03999
8 × exp(−0.4140/0.07756) = 0.03844
The other 1838 orderings add 1.265.
Z = 11.72, so F = −kT ln Z = -0.1909 eV for the cell, or -5.30 meV/atom. The mean ΔE is 0.0885 eV, so S = ln Z + ⟨ΔE⟩/kT = 2.461 + 1.141 = 3.602 k for the cell, against ln 225792840 = 19.235 k for a random arrangement.

For F1 against temperature: the mean energy and the free energy of the arrangements (meV/atom above the lowest state, without vibrations), their entropy and heat capacity (k per atom), the lowest ordering's share, and the Warren–Cowley parameters of nearest shared sites (Nb-Pt), which are negative where unlike neighbours are commoner than by chance. Where the atoms' sizes differ much, that shell can miss the longer bonds, and since the parameters are normalised by the overall composition they can then pass their usual bounds. An ordering's symmetry copies count as arrangements here. A random arrangement's entropy is 0.534 k per atom.
100 K: E +1.8, F +1.3, S 0.058, C 0.000, lowest 100%, α -0.18
200 K: E +1.8, F +0.8, S 0.058, C 0.002, lowest 100%, α -0.18
300 K: E +1.9, F +0.3, S 0.060, C 0.007, lowest 99%, α -0.17
450 K: E +2.0, F -0.5, S 0.064, C 0.015, lowest 95%, α -0.17
600 K: E +2.3, F -1.3, S 0.070, C 0.033, lowest 89%, α -0.17
750 K: E +3.0, F -2.3, S 0.082, C 0.075, lowest 80%, α -0.16; 1.1% rests on samples worth 2 independent ones
900 K: E +4.3, F -3.5, S 0.100, C 0.127, lowest 68%, α -0.15; 2.7% rests on samples worth 4 independent ones
1050 K: E +6.2, F -4.9, S 0.122, C 0.157, lowest 55%, α -0.14; 4.8% rests on samples worth 7 independent ones
1200 K: E +8.2, F -6.6, S 0.143, C 0.153, lowest 42%, α -0.13; 7.3% rests on samples worth 10 independent ones
1500 K: E +11.6, F -10.7, S 0.173, C 0.108, lowest 24%, α -0.12; 12% rests on samples worth 17 independent ones
1800 K: E +13.9, F -15.4, S 0.189, C 0.077, lowest 14%, α -0.11; 15% rests on samples worth 23 independent ones

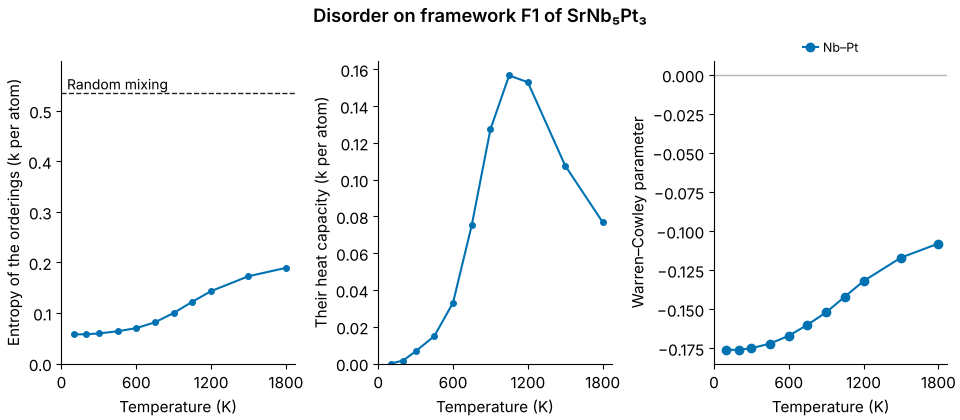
The orderings of framework F1 in equilibrium, without vibrations. Their entropy is 0.060 k per atom at 300 K and 0.100 at 900 K, against 0.534 for random mixing. A negative Warren–Cowley parameter means that unlike neighbours are commoner than by chance.

The lowest ordering of F1:
P1; a 6.407, b 6.699, c 15.743, α 83.9, β 84.2, γ 90.0
Sr 0.774 0.277 0.890
Sr 0.279 0.278 0.890
Sr 0.777 0.777 0.890
Sr 0.275 0.777 0.890
Nb 0.120 0.114 0.542
Nb 0.837 0.336 0.649
Nb 0.224 0.216 0.134
Nb 0.940 0.442 0.236
Nb 0.178 0.167 0.329
Nb 0.607 0.114 0.542
Nb 0.336 0.339 0.653
Nb 0.707 0.216 0.134
Nb 0.655 0.167 0.329
Nb 0.389 0.389 0.440
Nb 0.111 0.615 0.537
Nb 0.838 0.839 0.648
Nb 0.210 0.719 0.125
Nb 0.940 0.939 0.236
Nb 0.151 0.665 0.340
Nb 0.619 0.615 0.537
Nb 0.336 0.834 0.652
Nb 0.726 0.719 0.125
Nb 0.677 0.665 0.340
Nb 0.389 0.891 0.440
Pt 0.062 0.064 0.741
Pt 0.989 0.470 0.038
Pt 0.889 0.360 0.440
Pt 0.566 0.062 0.741
Pt 0.489 0.494 0.038
Pt 0.440 0.477 0.237
Pt 0.058 0.565 0.740
Pt 0.990 0.010 0.038
Pt 0.889 0.920 0.440
Pt 0.570 0.567 0.740
Pt 0.489 0.986 0.038
Pt 0.440 0.904 0.237
Sr has 9 to 12 neighbours at 3.17–3.36 Å (uncounted ones from 3.31); Nb has 9 to 14 neighbours at 2.69–3.71 Å (uncounted ones from 3.08); Pt has 8 to 13 neighbours at 2.69–3.34 Å (uncounted ones from 3.08).
Volume 18.56 Å³/atom. Energy +1.8 meV/atom.

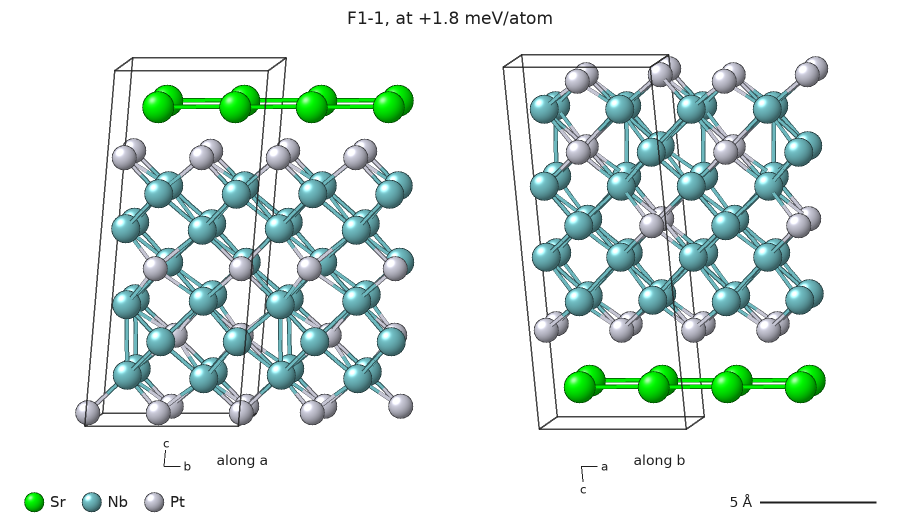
F1-1, at +1.8 meV/atom, seen along a (left) and along b (right), with its conventional cell outlined.

The special quasirandom structure of F1, relaxed:
P1; a 6.087, b 6.715, c 16.668, α 95.4, β 94.9, γ 90.4
Sr 0.210 0.702 0.870
Sr 0.715 0.694 0.869
Sr 0.216 0.214 0.902
Sr 0.722 0.216 0.903
Nb 0.899 0.882 0.547
Nb 0.931 0.983 0.728
Nb 0.002 0.567 0.054
Nb 0.847 0.839 0.331
Nb 0.675 0.657 0.655
Nb 0.418 0.964 0.724
Nb 0.503 0.533 0.053
Nb 0.280 0.806 0.157
Nb 0.591 0.540 0.231
Nb 0.604 0.634 0.439
Nb 0.880 0.403 0.537
Nb 0.838 0.349 0.347
Nb 0.126 0.085 0.440
Nb 0.376 0.436 0.540
Nb 0.646 0.183 0.631
Nb 0.527 0.944 0.042
Nb 0.273 0.261 0.125
Nb 0.562 0.093 0.242
Nb 0.332 0.374 0.343
Nb 0.599 0.115 0.440
Pt 0.159 0.645 0.664
Pt 0.802 0.823 0.158
Pt 0.055 0.524 0.227
Pt 0.102 0.646 0.439
Pt 0.393 0.866 0.554
Pt 0.343 0.817 0.326
Pt 0.158 0.178 0.620
Pt 0.941 0.388 0.746
Pt 0.019 0.954 0.027
Pt 0.790 0.247 0.118
Pt 0.076 0.103 0.253
Pt 0.433 0.392 0.747
Sr has 9 to 11 neighbours at 3.01–3.59 Å (uncounted ones from 3.32); Nb has 9 to 13 neighbours at 2.64–3.59 Å (uncounted ones from 3.02); Pt has 9 to 12 neighbours at 2.64–3.55 Å (uncounted ones from 2.89).
Volume 18.77 Å³/atom. Energy +225.6 meV/atom.

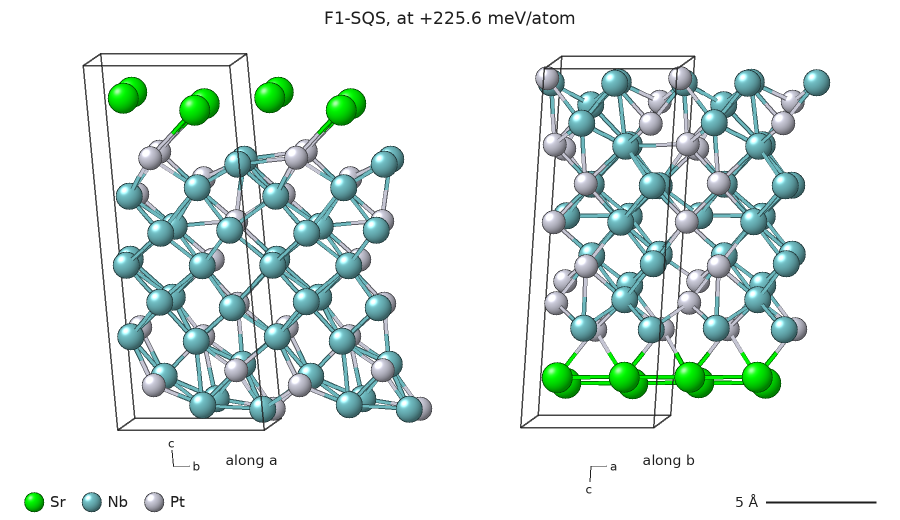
F1-SQS, at +225.6 meV/atom, seen along a (left) and along b (right), with its conventional cell outlined.

## Framework F2

Framework F2 was taken from state S3. In its cell of 36 atoms, Nb and Pt share sites, which gives 225792840 arrangements. With the shared sites taken as alike it has space group Pm, and 2 symmetry operations map the cell on itself. 1230 distinct ones were relaxed. A lattice cluster expansion proposed most of them, by importance sampling, but every energy is the potential's own. In 62 the atoms left the framework as they relaxed.

At 300 K, kT = 0.02585 eV. For F2, the 10 largest terms g exp(−ΔE/kT), with ΔE in eV for the cell of 36 atoms above its lowest ordering, and g the number of arrangements that an ordering stands for:
1 × exp(−0.0000/0.02585) = 1
1 × exp(−0.0002/0.02585) = 0.9931
71.64 × exp(−0.2081/0.02585) = 0.02285
1 × exp(−0.1450/0.02585) = 0.003664
737.9 × exp(−0.4318/0.02585) = 4.109e-05
87.99 × exp(−0.4076/0.02585) = 1.252e-05
1 × exp(−0.2933/0.02585) = 1.181e-05
5.656 × exp(−0.3485/0.02585) = 7.901e-06
9.742 × exp(−0.3810/0.02585) = 3.881e-06
1 × exp(−0.3264/0.02585) = 3.285e-06
The other 1220 orderings add 8.914e-06.
Z = 2.02, so F = −kT ln Z = -0.0182 eV for the cell, or -0.50 meV/atom. The mean ΔE is 0.0027 eV, so S = ln Z + ⟨ΔE⟩/kT = 0.703 + 0.105 = 0.808 k for the cell, against ln 225792840 = 19.235 k for a random arrangement.

At 900 K, kT = 0.07756 eV. For F2, the 10 largest terms g exp(−ΔE/kT), with ΔE in eV for the cell of 36 atoms above its lowest ordering, and g the number of arrangements that an ordering stands for:
71.64 × exp(−0.2081/0.07756) = 4.895
737.9 × exp(−0.4318/0.07756) = 2.818
1 × exp(−0.0000/0.07756) = 1
1 × exp(−0.0002/0.07756) = 0.9977
87.99 × exp(−0.4076/0.07756) = 0.4594
89.4 × exp(−0.4843/0.07756) = 0.1736
37.44 × exp(−0.4224/0.07756) = 0.1615
155.1 × exp(−0.5330/0.07756) = 0.1607
1 × exp(−0.1450/0.07756) = 0.1542
66.09 × exp(−0.5040/0.07756) = 0.09955
The other 1220 orderings add 0.5912.
Z = 11.51, so F = −kT ln Z = -0.1895 eV for the cell, or -5.26 meV/atom. The mean ΔE is 0.2651 eV, so S = ln Z + ⟨ΔE⟩/kT = 2.443 + 3.419 = 5.862 k for the cell, against ln 225792840 = 19.235 k for a random arrangement.

For F2 against temperature: the mean energy and the free energy of the arrangements (meV/atom above the lowest state, without vibrations), their entropy and heat capacity (k per atom), the lowest ordering's share, and the Warren–Cowley parameters of nearest shared sites (Nb-Pt), which are negative where unlike neighbours are commoner than by chance. Where the atoms' sizes differ much, that shell can miss the longer bonds, and since the parameters are normalised by the overall composition they can then pass their usual bounds. An ordering's symmetry copies count as arrangements here. A random arrangement's entropy is 0.534 k per atom.
100 K: E 0.0, F -0.2, S 0.019, C 0.000, lowest 51%, α 0.05
200 K: E 0.0, F -0.3, S 0.019, C 0.001, lowest 50%, α 0.05
300 K: E +0.1, F -0.5, S 0.022, C 0.022, lowest 50%, α 0.05; 1.1% rests on samples worth 1 independent ones
450 K: E +1.0, F -0.9, S 0.048, C 0.119, lowest 42%, α 0.05; 15% rests on samples worth 1 independent ones
600 K: E +3.0, F -1.8, S 0.094, C 0.185, lowest 28%, α 0.06; 43% rests on samples worth 1 independent ones
750 K: E +5.4, F -3.3, S 0.135, C 0.172, lowest 16%, α 0.08; 66% rests on samples worth 2 independent ones
900 K: E +7.4, F -5.3, S 0.163, C 0.137, lowest 8.7%, α 0.10; 80% rests on samples worth 3 independent ones
1050 K: E +9.0, F -7.5, S 0.182, C 0.111, lowest 5.1%, α 0.11; 88% rests on samples worth 3 independent ones
1200 K: E +10.3, F -9.9, S 0.196, C 0.100, lowest 3.1%, α 0.11; 92% rests on samples worth 4 independent ones
1500 K: E +12.9, F -15.3, S 0.218, C 0.099, lowest 1.4%, α 0.12; 95% rests on samples worth 5 independent ones
1800 K: E +15.5, F -21.2, S 0.236, C 0.104, lowest 0.7%, α 0.12; 97% rests on samples worth 7 independent ones

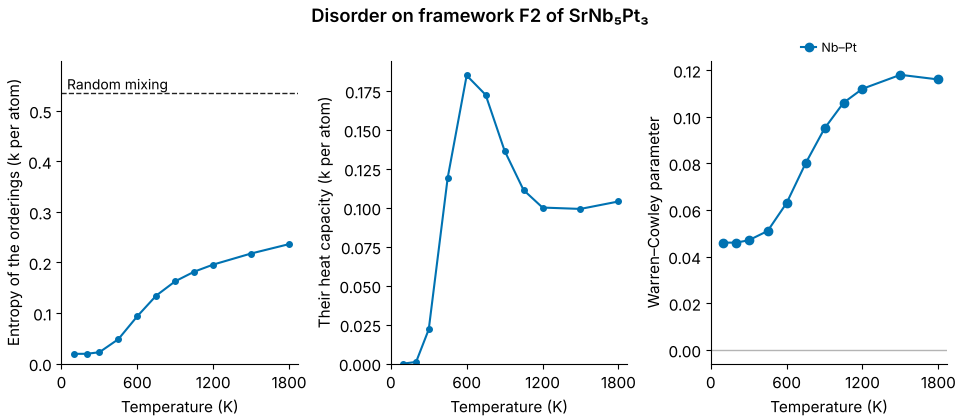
The orderings of framework F2 in equilibrium, without vibrations. Their entropy is 0.022 k per atom at 300 K and 0.163 at 900 K, against 0.534 for random mixing. A negative Warren–Cowley parameter means that unlike neighbours are commoner than by chance.

The lowest ordering of F2:
Pma2; a 4.680, b 4.806, c 29.649, α 90.0, β 90.0, γ 90.0
Sr 2c 0.750 0.249 0.323
Sr 2c 0.750 0.249 0.456
Nb 2c 0.750 0.268 0.093
Nb 2c 0.750 0.267 0.989
Nb 2c 0.750 0.755 0.145
Nb 2c 0.750 0.251 0.199
Nb 2c 0.750 0.759 0.937
Nb 2c 0.750 0.249 0.580
Nb 2c 0.750 0.275 0.687
Nb 2c 0.750 0.312 0.786
Nb 2c 0.750 0.277 0.884
Nb 2c 0.750 0.755 0.634
Pt 2c 0.750 0.793 0.041
Pt 2c 0.750 0.749 0.246
Pt 2c 0.750 0.747 0.390
Pt 2c 0.750 0.813 0.833
Pt 2c 0.750 0.747 0.533
Pt 2c 0.750 0.813 0.738
Sr has 14 neighbours at 3.06–3.93 Å; Nb has 10 to 14 neighbours at 2.69–3.68 Å (uncounted ones from 3.08); Pt has 8 to 10 neighbours at 2.69–3.33 Å (uncounted ones from 2.95).
Volume 18.52 Å³/atom. Energy 0.0 meV/atom.

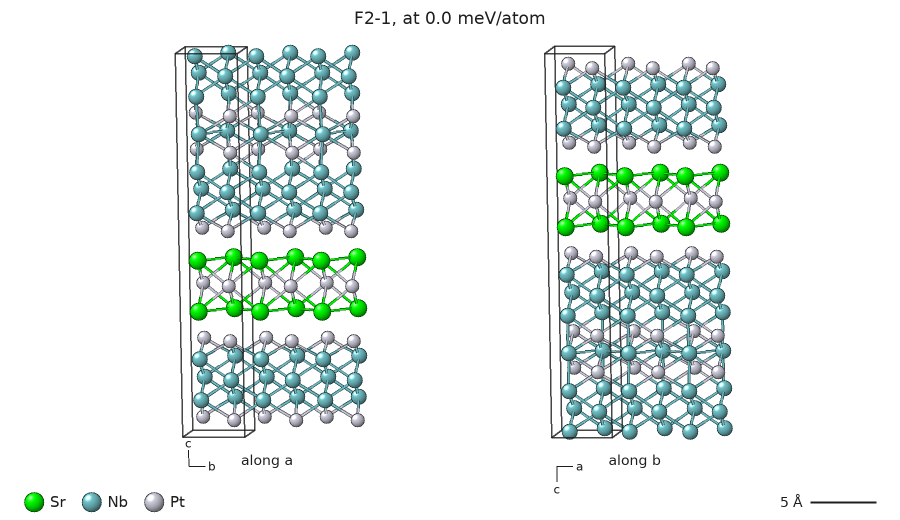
F2-1, at 0.0 meV/atom, seen along a (left) and along b (right), with its conventional cell outlined.

The special quasirandom structure of F2, relaxed:
P1; a 4.623, b 4.946, c 30.623, α 93.7, β 90.0, γ 90.0
Sr 0.006 0.574 0.305
Sr 0.003 0.417 0.466
Sr 0.506 0.114 0.333
Sr 0.503 0.946 0.492
Nb 0.006 0.510 0.070
Nb 0.007 0.052 0.228
Nb 0.005 0.870 0.399
Nb 0.007 0.055 0.127
Nb 0.007 0.575 0.178
Nb 0.004 0.920 0.836
Nb 0.005 0.879 0.933
Nb 0.002 0.283 0.597
Nb 0.003 0.417 0.789
Nb 0.004 0.389 0.887
Nb 0.002 0.746 0.567
Nb 0.002 0.840 0.658
Nb 0.506 0.060 0.075
Nb 0.507 0.647 0.227
Nb 0.505 0.107 0.978
Nb 0.507 0.566 0.126
Nb 0.507 0.088 0.178
Nb 0.504 0.532 0.841
Nb 0.502 0.510 0.641
Nb 0.503 0.567 0.738
Pt 0.006 0.956 0.026
Pt 0.005 0.418 0.978
Pt 0.003 0.365 0.695
Pt 0.003 0.887 0.745
Pt 0.506 0.595 0.026
Pt 0.504 0.637 0.395
Pt 0.505 0.572 0.934
Pt 0.502 0.983 0.604
Pt 0.503 0.049 0.698
Pt 0.503 0.052 0.790
Pt 0.504 0.049 0.885
Pt 0.502 0.463 0.552
Sr has 8 to 12 neighbours at 3.05–3.66 Å (uncounted ones from 3.48); Nb has 8 to 12 neighbours at 2.52–3.66 Å (uncounted ones from 3.09); Pt has 7 to 12 neighbours at 2.58–3.48 Å (uncounted ones from 2.91).
Volume 19.41 Å³/atom. Energy +208.4 meV/atom.

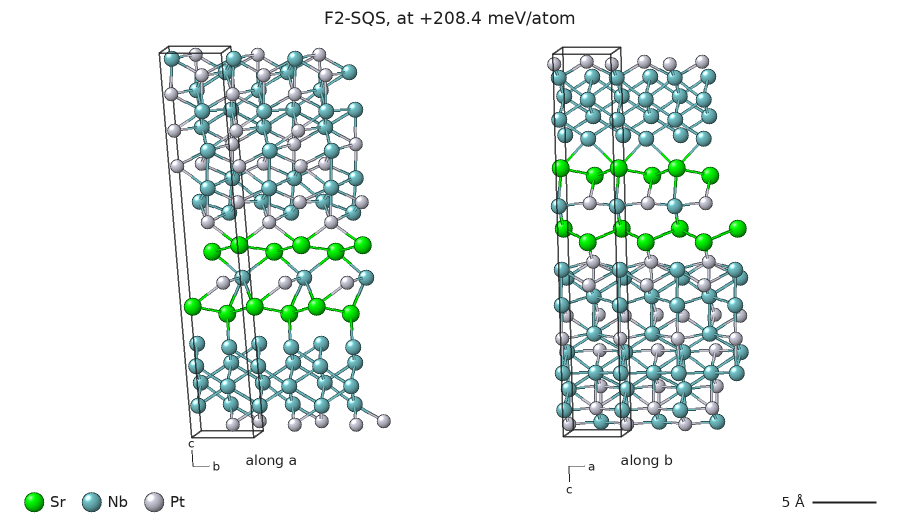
F2-SQS, at +208.4 meV/atom, seen along a (left) and along b (right), with its conventional cell outlined.

## Framework F3

Framework F3 was taken from state S111. In its cell of 36 atoms, Nb and Pt share sites, which gives 225792840 arrangements. With the shared sites taken as alike it has space group P1, and 1 symmetry operations map the cell on itself. 839 distinct ones were relaxed. A lattice cluster expansion proposed most of them, by importance sampling, but every energy is the potential's own. In 215 the atoms left the framework as they relaxed.

At 300 K, kT = 0.02585 eV. For F3, the 10 largest terms g exp(−ΔE/kT), with ΔE in eV for the cell of 36 atoms above its lowest ordering, and g the number of arrangements that an ordering stands for:
1 × exp(−0.0000/0.02585) = 1
1 × exp(−0.0004/0.02585) = 0.9834
1 × exp(−0.0006/0.02585) = 0.978
1 × exp(−0.0006/0.02585) = 0.9752
1 × exp(−0.0181/0.02585) = 0.4964
1 × exp(−0.0182/0.02585) = 0.4943
1 × exp(−0.1143/0.02585) = 0.012
0.4823 × exp(−0.1138/0.02585) = 0.005911
2.046 × exp(−0.3279/0.02585) = 6.349e-06
1 × exp(−0.3281/0.02585) = 3.081e-06
The other 829 orderings add 1.485e-05.
Z = 4.945, so F = −kT ln Z = -0.0413 eV for the cell, or -1.15 meV/atom. The mean ΔE is 0.0044 eV, so S = ln Z + ⟨ΔE⟩/kT = 1.598 + 0.169 = 1.768 k for the cell, against ln 225792840 = 19.235 k for a random arrangement.

At 900 K, kT = 0.07756 eV. For F3, the 10 largest terms g exp(−ΔE/kT), with ΔE in eV for the cell of 36 atoms above its lowest ordering, and g the number of arrangements that an ordering stands for:
1 × exp(−0.0000/0.07756) = 1
1 × exp(−0.0004/0.07756) = 0.9944
1 × exp(−0.0006/0.07756) = 0.9926
1 × exp(−0.0006/0.07756) = 0.9917
1 × exp(−0.0181/0.07756) = 0.7918
1 × exp(−0.0182/0.07756) = 0.7907
1 × exp(−0.1143/0.07756) = 0.229
0.4823 × exp(−0.1138/0.07756) = 0.1112
2.046 × exp(−0.3279/0.07756) = 0.02985
1.683 × exp(−0.3418/0.07756) = 0.02052
The other 829 orderings add 0.2205.
Z = 6.172, so F = −kT ln Z = -0.1412 eV for the cell, or -3.92 meV/atom. The mean ΔE is 0.0291 eV, so S = ln Z + ⟨ΔE⟩/kT = 1.820 + 0.375 = 2.195 k for the cell, against ln 225792840 = 19.235 k for a random arrangement.

For F3 against temperature: the mean energy and the free energy of the arrangements (meV/atom above the lowest state, without vibrations), their entropy and heat capacity (k per atom), the lowest ordering's share, and the Warren–Cowley parameters of nearest shared sites (Nb-Pt), which are negative where unlike neighbours are commoner than by chance. Where the atoms' sizes differ much, that shell can miss the longer bonds, and since the parameters are normalised by the overall composition they can then pass their usual bounds. An ordering's symmetry copies count as arrangements here. A random arrangement's entropy is 0.534 k per atom.
100 K: E +20.8, F +20.4, S 0.044, C 0.007, lowest 25%, α -0.31
200 K: E +20.9, F +20.0, S 0.047, C 0.004, lowest 22%, α -0.30
300 K: E +20.9, F +19.6, S 0.049, C 0.004, lowest 20%, α -0.30
450 K: E +21.0, F +19.0, S 0.051, C 0.005, lowest 19%, α -0.29
600 K: E +21.0, F +18.3, S 0.053, C 0.010, lowest 18%, α -0.29; 1.1% rests on samples worth 1 independent ones
750 K: E +21.2, F +17.6, S 0.056, C 0.020, lowest 17%, α -0.28; 2.1% rests on samples worth 2 independent ones
900 K: E +21.6, F +16.9, S 0.061, C 0.036, lowest 16%, α -0.28; 3.6% rests on samples worth 4 independent ones
1050 K: E +22.2, F +16.0, S 0.068, C 0.055, lowest 15%, α -0.27; 5.9% rests on samples worth 6 independent ones
1200 K: E +23.0, F +15.1, S 0.077, C 0.079, lowest 14%, α -0.26; 9.0% rests on samples worth 10 independent ones
1500 K: E +25.8, F +12.8, S 0.100, C 0.135, lowest 11%, α -0.24; 18% rests on samples worth 20 independent ones
1800 K: E +30.0, F +9.9, S 0.130, C 0.191, lowest 7.9%, α -0.22; 31% rests on samples worth 27 independent ones

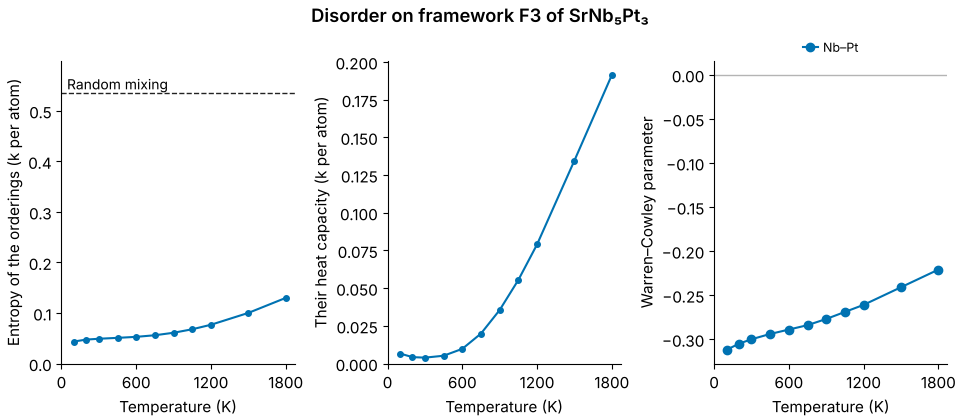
The orderings of framework F3 in equilibrium, without vibrations. Their entropy is 0.049 k per atom at 300 K and 0.061 at 900 K, against 0.534 for random mixing. A negative Warren–Cowley parameter means that unlike neighbours are commoner than by chance.

The lowest ordering of F3:
P1; a 5.159, b 10.275, c 12.982, α 88.2, β 79.7, γ 90.0
Sr 0.540 0.857 0.202
Sr 0.063 0.685 0.143
Sr 0.061 0.331 0.129
Sr 0.518 0.205 0.226
Nb 0.191 0.755 0.879
Nb 0.284 0.742 0.673
Nb 0.818 0.874 0.578
Nb 0.987 0.991 0.779
Nb 0.396 0.752 0.464
Nb 0.150 0.003 0.393
Nb 0.819 0.124 0.580
Nb 0.137 0.995 0.999
Nb 0.482 0.991 0.782
Nb 0.651 0.112 0.974
Nb 0.187 0.234 0.884
Nb 0.282 0.247 0.676
Nb 0.835 0.374 0.571
Nb 0.992 0.488 0.767
Nb 0.682 0.507 0.363
Nb 0.393 0.252 0.471
Nb 0.186 0.506 0.366
Nb 0.835 0.624 0.570
Nb 0.494 0.488 0.767
Nb 0.650 0.612 0.969
Pt 0.659 0.862 0.956
Pt 0.025 0.033 0.204
Pt 0.318 0.998 0.584
Pt 0.648 0.007 0.396
Pt 0.937 0.759 0.382
Pt 0.740 0.738 0.770
Pt 0.159 0.507 0.952
Pt 0.541 0.508 0.167
Pt 0.339 0.498 0.567
Pt 0.939 0.253 0.381
Pt 0.737 0.242 0.774
Pt 0.647 0.362 0.962
Sr has 9 or 11 neighbours at 2.86–3.65 Å (uncounted ones from 3.31); Nb has 10 to 14 neighbours at 2.55–3.62 Å (uncounted ones from 3.00); Pt has 8 to 12 neighbours at 2.57–3.50 Å (uncounted ones from 2.88).
Volume 18.80 Å³/atom. Energy +20.8 meV/atom.

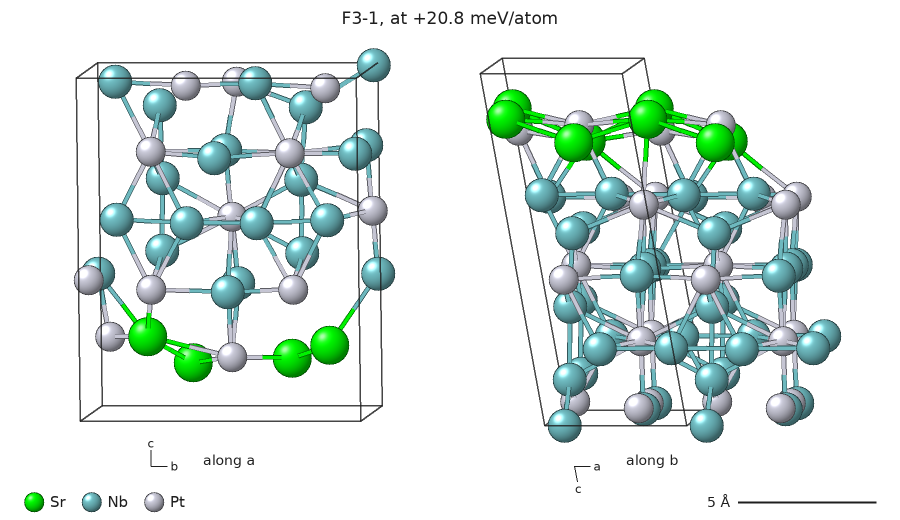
F3-1, at +20.8 meV/atom, seen along a (left) and along b (right), with its conventional cell outlined.

The special quasirandom structure of F3, relaxed:
P1; a 5.450, b 9.773, c 13.069, α 84.8, β 84.8, γ 85.9
Sr 0.624 0.755 0.777
Sr 0.114 0.636 0.931
Sr 0.017 0.315 0.864
Sr 0.546 0.155 0.806
Nb 0.672 0.827 0.131
Nb 0.649 0.781 0.332
Nb 0.122 0.896 0.427
Nb 0.086 0.954 0.778
Nb 0.563 0.056 0.429
Nb 0.349 0.993 0.611
Nb 0.645 0.745 0.530
Nb 0.998 0.177 0.421
Nb 0.184 0.805 0.199
Nb 0.855 0.954 0.960
Nb 0.406 0.060 0.250
Nb 0.217 0.101 0.075
Nb 0.852 0.396 0.091
Nb 0.294 0.365 0.430
Nb 0.733 0.482 0.424
Nb 0.381 0.494 0.637
Nb 0.089 0.234 0.624
Nb 0.877 0.494 0.629
Nb 0.182 0.634 0.420
Nb 0.431 0.540 0.221
Pt 0.354 0.897 0.965
Pt 0.905 0.027 0.252
Pt 0.127 0.743 0.624
Pt 0.841 0.992 0.602
Pt 0.710 0.150 0.076
Pt 0.665 0.289 0.277
Pt 0.543 0.462 0.829
Pt 0.934 0.575 0.233
Pt 0.611 0.253 0.574
Pt 0.166 0.309 0.235
Pt 0.358 0.362 0.030
Pt 0.597 0.620 0.022
Sr has 9 to 15 neighbours at 2.91–3.95 Å (uncounted ones from 3.43); Nb has 8 to 13 neighbours at 2.51–3.58 Å (uncounted ones from 3.02); Pt has 6 to 12 neighbours at 2.59–3.53 Å (uncounted ones from 2.91).
Volume 19.14 Å³/atom. Energy +200.6 meV/atom.

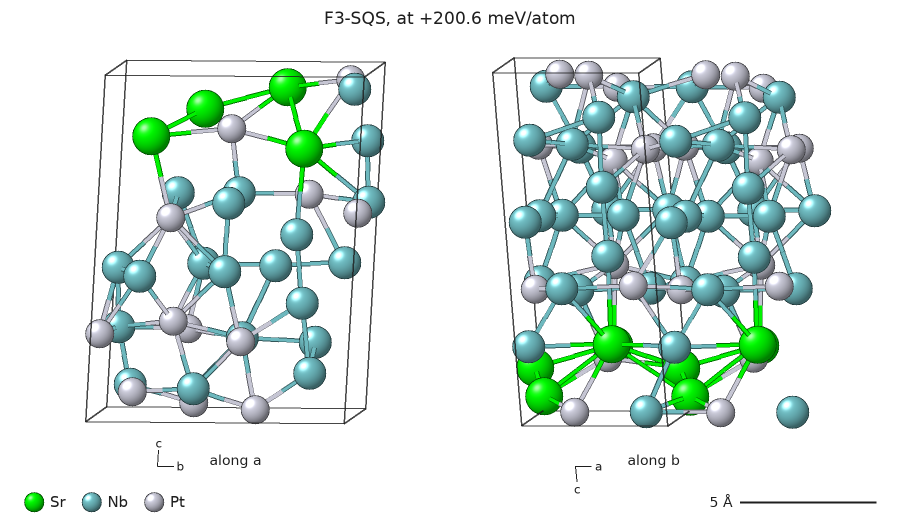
F3-SQS, at +200.6 meV/atom, seen along a (left) and along b (right), with its conventional cell outlined.

## Competing phases

51 phases of these elements were relaxed in the same potential. They are known or predicted structures, some with an element swapped. The lowest mixture of them with the composition SrNb5Pt3, by shares of the atoms, with formation energies in eV per atom:
0.5926 of Nb3Pt (Pm-3n), -0.4164
0.2222 of NbPt (P4/mmm), -0.6553
0.1852 of Sr3Pt2 (R-3), -0.6613
The mixture's formation energy is -0.5148 and that of the lowest state of SrNb5Pt3 is -0.3707 eV per atom, so the crystal lies 144.1 meV/atom above the mixture at 0 K, without zero-point energy. At 0 K in this potential, SrNb5Pt3 is unstable against decomposition into Nb3Pt, NbPt and Sr3Pt2. A competing phase that the list lacks would raise that height.

Other phases, with the space group that each started in, its formation energy in eV per atom and its height in meV per atom above that mixture's plane:
Nb2Pt (P42/mnm) -0.490, +6
Sr5Pt4 (Pnma) -0.689, +7
NbPt (Pmma) -0.644, +11
SrPt (P63/mmc) -0.709, +30
Sr7Pt3 (Pnma) -0.547, +35
Sr2Pt (Fm-3m) -0.565, +44
Sr5Pt3 (P63/mcm) -0.597, +45
Sr5Pt2 (C2/c) -0.523, +49
Sr2Pt (Pnma) -0.557, +52
Sr2Pt3 (Cmce) -0.765, +54
SrPt (Cmcm) -0.685, +55
SrPt (Pnma) -0.680, +60
SrPt2 (Fd-3m) -0.809, +62
Sr5Pt3 (I4/mcm) -0.570, +72
Nb2Pt3 (Immm) -0.663, +88
Sr3Pt (P6322) -0.447, +96
Sr3Pt (R-3c) -0.445, +98
Nb5Pt (Cmmm) -0.232, +104
NbPt2 (Immm) -0.709, +105
Nb7Pt (R-3m) -0.184, +113
Nb13Pt3 (Amm2) -0.243, +114
SrPt2 (P63/mmc) -0.740, +131
Sr4Pt (Cmce) -0.364, +140
NbPt2 (I4/mmm) -0.663, +151
Nb (Im-3m) 0.000, +178
Nb (R-3m) 0.000, +178
Sr6Pt (Pnma) -0.270, +189
Sr13Pt2 (P-1) -0.250, +202
NbPt3 (Pmmn) -0.662, +232
NbPt3 (P21/m) -0.661, +233
NbPt3 (Pmmn) -0.659, +236
SrPt3 (R-3m) -0.642, +295
Sr (Fm-3m) 0.000, +347
Sr (P63/mmc) 0.001, +348
Sr (P63/mmc) 0.001, +348
Nb (P-1) 0.175, +352
Sr (Im-3m) 0.009, +356
Sr2Pt7 (R-3m) -0.585, +373
NbPt3 (P21/m) -0.513, +381
Sr5Pt19 (R-3m) -0.555, +414
Nb (Fm-3m) 0.309, +486
NbPt5 (Cmmm) -0.467, +507
SrPt5 (P6/mmm) -0.464, +538
NbPt7 (C2/m) -0.364, +649
NbPt8 (I4/mmm) -0.359, +667
Pt (Fm-3m) 0.000, +1133
Pt (P63/mmc) 0.059, +1192
Pt (Im-3m) 0.106, +1239

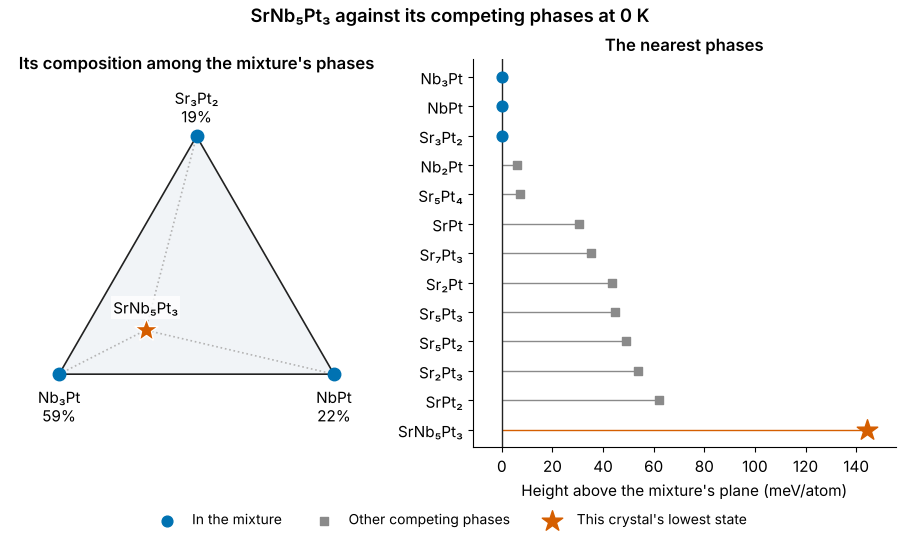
At 0 K the lowest state of SrNb5Pt3 lies 144.1 meV/atom above the lowest mixture of the competing phases that were tried, which by shares of the atoms is 59% Nb3Pt, 22% NbPt and 19% Sr3Pt2. On the right, the lowest form of each nearby phase is set against a plane through the mixture's energies.

## The polymorphs against temperature

A polymorph is one ordered structure, or one framework with all its orderings, and states of nearly the same structure count as one. Its free energy is its static energy, with the free energy of its own orderings if it has any, plus harmonic vibrations, which for a framework are interpolated between those of up to three orderings. The symmetry copies of a framework's lowest ordering don't count as entropy in it, though some may remain where its symmetry wasn't found. Polymorphs don't mix: at each temperature the crystal takes the one of lowest free energy. The harmonic estimate flatters floppy frameworks, above all when hot, and knows nothing of melting. Orderings are worked out for only a few frameworks at most, so any other polymorph has no entropy of mixing, and its free energy is an upper bound.

The polymorphs in order of free energy at 300 K, with the space group (at a tolerance of its own, so it can differ from the other tables') and the volume in Å³/atom of the lowest state, and the energy in meV per atom above the products: static, and then the free energy at 100, 300, 600 and 900 K:
F2, Pma2, 18.52: +144.2; +142.6, +139.9, +136.6, +132.7 (orderings of one framework)
F1, P1, 18.56: +146.0; +145.5, +144.6, +142.8, +139.6 (orderings of one framework)
S16, Pm, 19.16: +152.0; +151.7, +151.0, +150.0, +149.0
F3, P1, 18.80: +164.9; +163.9, +162.0, +158.9, +155.7 (orderings of one framework)
S122, P1, 18.85: +166.3; +165.7, +164.8, +163.4, +162.0
S153, C2, 18.84: +170.8; +169.6, +167.8, +164.9, +159.7
S175, Pm, 18.88: +173.3; +171.6, +168.7, +164.1, +159.6 (vibrations borrowed from the most alike state)
S148, Cm, 19.67: +170.1; +169.8, +169.1, +168.1, +167.1 (vibrations borrowed from the most alike state)
S184, P1, 18.88: +174.3; +173.6, +172.6, +170.9, +169.2
S220, P1, 18.71: +179.2; +178.1, +176.4, +173.7, +170.9 (vibrations borrowed from the most alike state)
S218, P1, 18.80: +178.8; +177.9, +176.5, +174.2, +171.9
S247, P1, 18.80: +180.8; +179.9, +178.5, +176.2, +173.9 (vibrations borrowed from the most alike state)
S444, R3m, 20.96: +193.8; +190.9, +186.8, +180.1, +173.2 (vibrations borrowed from the most alike state)

Would SrNb5Pt3 split into other compounds? At each temperature in K, its lowest polymorph, that polymorph's free energy in meV per atom above the products', so that it splits where this is positive, and the reaction:
0 (static): S1, +144.1; 3 SrNb5Pt3 → 4 Nb3Pt + 3 NbPt + Sr3Pt2
100: F2, +142.6; 3 SrNb5Pt3 → 4 Nb3Pt + 3 NbPt + Sr3Pt2
200: F2, +141.2; 3 SrNb5Pt3 → 4 Nb3Pt + 3 NbPt + Sr3Pt2
300: F2, +139.9; 3 SrNb5Pt3 → 4 Nb3Pt + 3 NbPt + Sr3Pt2
450: F2, +138.0; 3 SrNb5Pt3 → 4 Nb3Pt + 3 NbPt + Sr3Pt2
600: F2, +136.6; 3 SrNb5Pt3 → 4 Nb3Pt + 3 NbPt + Sr3Pt2
750: F2, +135.4; 3 SrNb5Pt3 → 4 Nb3Pt + 3 NbPt + Sr3Pt2
900: F2, +132.7; 3 SrNb5Pt3 → 4 Nb3Pt + 3 NbPt + Sr3Pt2

In this potential, at 100, 200, 300, 450, 600, 750 and 900 K SrNb5Pt3 is unstable, and would split into Nb3Pt, NbPt and Sr3Pt2. The products are the lowest mixture of the competing phases at each temperature, as ordered harmonic solids or ideal gases at 1 bar. There are no liquids, so a temperature at which a gas appears is rough. They form no solid solutions, which flatters a hot crystal. Nothing here says how fast it would split. Among the products at 0 K, NbPt came from a known structure with an element swapped.

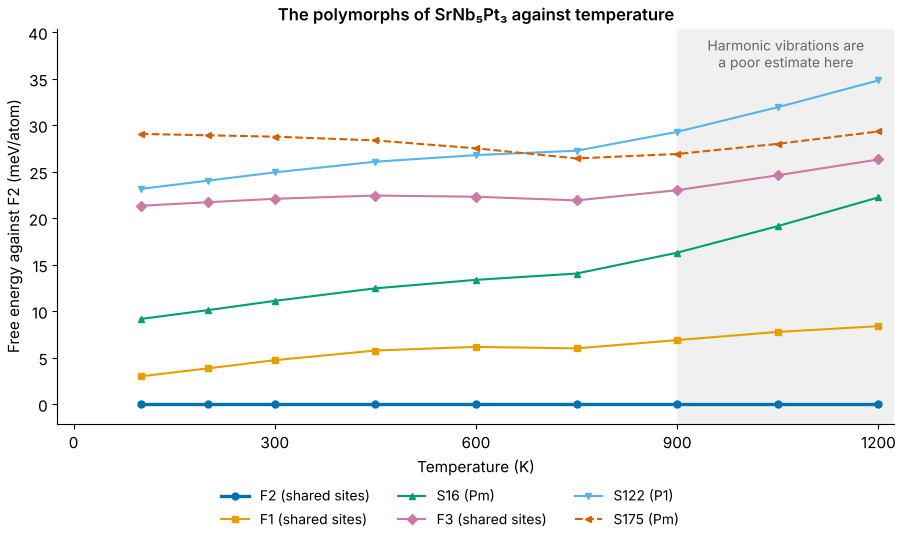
The free energies of the 6 polymorphs that come nearest to the lowest at some temperature up to 900 K, each with harmonic vibrations and any orderings of its own. The lowest is F2 from 100 to 900 K. The next is F1 at 300 K, 4.7 meV/atom higher, and F1 at 900 K, 6.9 meV/atom higher. Dashed lines are rough: S175 has a like state's vibrations.

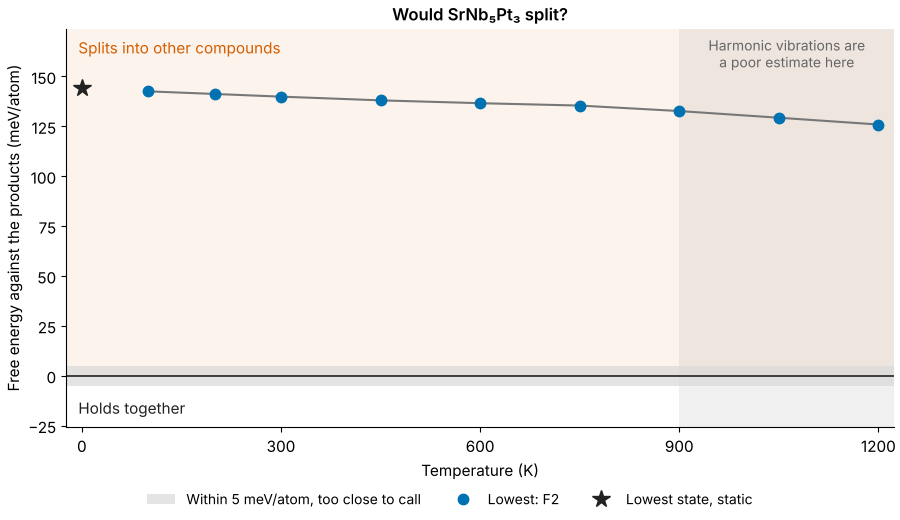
The free energy of the lowest polymorph against the lowest products at each temperature, in the learned potential with harmonic vibrations on both sides. It lies at +139.9 meV/atom at 300 K and +132.7 at 900 K. The products are Nb3Pt, NbPt and Sr3Pt2 at 300 K, and the same at 900 K. By 1200 K they are Nb3Pt, NbPt and Sr5Pt4. They form no solid solutions, and nothing is allowed to melt.
